# Local structure and the atoms' vibrations: Sn5PbCO4, polymorph S52

The nominal charges in Sn5PbCO4 are Sn +2, Pb +2, C -4 and O -2.

The phonons here are calculated in the learned interatomic potential that was used for the structure search.

Total scattering and X-ray absorption fine structure see distances between atoms, blurred by vibration. Neighbours tend to move together, so the blur is less than their separate motions would give. For two atoms joined by the unit vector d, the mean square relative displacement is σ² = d·U₁·d + d·U₂·d − 2⟨(d·u₁)(d·u₂)⟩, where U is an atom's own mean square displacement and the last term is summed over all the phonons with their phases.

## Polymorph S52

The phonons are the learned potential's, from a supercell of 2024 atoms and a mesh of 10×8×6 wave vectors. Distances are those of its static structure, with no thermal expansion.

### Near contacts

Each row is a set of contacts that symmetry makes equal, in the first shell of its two elements. Two elements are listed if their shortest distance is within 1.25 times the larger of their nearest-neighbour distances. A shell ends at the widest gap in their distances that begins within 1.35 times the shortest. σ² is in Å². The last column is the share of the two atoms' separate motion at 300 K that their moving together removes.

| Pair | Length (Å) | In the primitive cell | σ² at 20 K | σ² at 100 K | σ² at 200 K | σ² at 300 K | σ² at 450 K | σ² at 600 K | Correlation |
| --- | --- | --- | --- | --- | --- | --- | --- | --- | --- |
| C–O | 1.247 | 1 | 0.0016 | 0.0016 | 0.0017 | 0.0017 | 0.0017 | 0.0018 | 95% |
| C–O | 1.265 | 1 | 0.0017 | 0.0017 | 0.0018 | 0.0018 | 0.0019 | 0.0020 | 95% |
| C–O | 1.267 | 1 | 0.0017 | 0.0018 | 0.0018 | 0.0018 | 0.0019 | 0.0020 | 95% |
| C–O | 1.278 | 1 | 0.0018 | 0.0018 | 0.0019 | 0.0019 | 0.0020 | 0.0022 | 94% |
| C–O | 1.280 | 1 | 0.0018 | 0.0018 | 0.0018 | 0.0019 | 0.0020 | 0.0021 | 95% |
| C–O | 1.282 | 1 | 0.0018 | 0.0019 | 0.0019 | 0.0019 | 0.0020 | 0.0021 | 95% |
| C–O | 1.289 | 1 | 0.0018 | 0.0019 | 0.0019 | 0.0019 | 0.0020 | 0.0021 | 94% |
| C–O | 1.294 | 1 | 0.0019 | 0.0019 | 0.0019 | 0.0020 | 0.0021 | 0.0023 | 94% |
| C–O | 1.298 | 1 | 0.0019 | 0.0019 | 0.0020 | 0.0020 | 0.0021 | 0.0023 | 92% |
| C–O | 1.298 | 1 | 0.0019 | 0.0019 | 0.0019 | 0.0019 | 0.0020 | 0.0022 | 92% |
| C–O | 1.301 | 1 | 0.0019 | 0.0019 | 0.0020 | 0.0020 | 0.0021 | 0.0023 | 92% |
| C–O | 1.317 | 1 | 0.0020 | 0.0020 | 0.0020 | 0.0021 | 0.0022 | 0.0024 | 92% |
| Sn–O | 1.996 | 1 | 0.0021 | 0.0022 | 0.0025 | 0.0029 | 0.0037 | 0.0046 | 90% |
| Sn–O | 1.999 | 1 | 0.0022 | 0.0023 | 0.0026 | 0.0030 | 0.0039 | 0.0048 | 91% |
| Sn–O | 2.052 | 1 | 0.0023 | 0.0024 | 0.0027 | 0.0031 | 0.0040 | 0.0049 | 91% |
| Sn–O | 2.059 | 1 | 0.0024 | 0.0025 | 0.0028 | 0.0033 | 0.0042 | 0.0053 | 89% |
| Sn–O | 2.059 | 1 | 0.0024 | 0.0025 | 0.0029 | 0.0034 | 0.0045 | 0.0056 | 89% |
| Sn–O | 2.091 | 1 | 0.0026 | 0.0027 | 0.0031 | 0.0038 | 0.0050 | 0.0063 | 89% |
| Sn–O | 2.098 | 1 | 0.0026 | 0.0027 | 0.0032 | 0.0038 | 0.0051 | 0.0064 | 86% |
| Sn–O | 2.100 | 1 | 0.0026 | 0.0028 | 0.0033 | 0.0040 | 0.0053 | 0.0067 | 87% |
| Sn–O | 2.112 | 1 | 0.0027 | 0.0028 | 0.0033 | 0.0040 | 0.0053 | 0.0067 | 89% |
| Sn–O | 2.140 | 1 | 0.0029 | 0.0031 | 0.0036 | 0.0045 | 0.0060 | 0.0076 | 86% |
| Sn–O | 2.152 | 1 | 0.0031 | 0.0034 | 0.0042 | 0.0053 | 0.0072 | 0.0092 | 84% |
| Sn–O | 2.170 | 1 | 0.0029 | 0.0032 | 0.0042 | 0.0055 | 0.0075 | 0.0097 | 82% |
| Sn–O | 2.179 | 1 | 0.0031 | 0.0032 | 0.0040 | 0.0050 | 0.0069 | 0.0088 | 88% |
| Sn–O | 2.199 | 1 | 0.0034 | 0.0037 | 0.0048 | 0.0063 | 0.0087 | 0.0113 | 84% |
| Sn–O | 2.205 | 1 | 0.0031 | 0.0034 | 0.0043 | 0.0056 | 0.0077 | 0.0099 | 80% |
| Sn–O | 2.205 | 1 | 0.0032 | 0.0034 | 0.0042 | 0.0054 | 0.0074 | 0.0096 | 82% |
| Sn–O | 2.208 | 1 | 0.0034 | 0.0036 | 0.0046 | 0.0060 | 0.0083 | 0.0108 | 83% |
| Sn–O | 2.238 | 1 | 0.0037 | 0.0044 | 0.0063 | 0.0085 | 0.0121 | 0.0158 | 79% |
| Sn–O | 2.253 | 1 | 0.0035 | 0.0042 | 0.0059 | 0.0080 | 0.0113 | 0.0148 | 76% |
| Sn–O | 2.279 | 1 | 0.0037 | 0.0043 | 0.0060 | 0.0081 | 0.0114 | 0.0149 | 82% |
| Sn–O | 2.303 | 1 | 0.0037 | 0.0045 | 0.0067 | 0.0091 | 0.0130 | 0.0170 | 74% |
| Sn–O | 2.339 | 1 | 0.0053 | 0.0071 | 0.0112 | 0.0159 | 0.0231 | 0.0304 | 63% |
| Sn–O | 2.386 | 1 | 0.0047 | 0.0072 | 0.0118 | 0.0168 | 0.0245 | 0.0323 | 58% |
| Sn–O | 2.392 | 1 | 0.0057 | 0.0082 | 0.0133 | 0.0190 | 0.0278 | 0.0367 | 56% |
| Sn–O | 2.462 | 1 | 0.0066 | 0.0114 | 0.0201 | 0.0292 | 0.0432 | 0.0572 | 48% |
| Pb–O | 2.644 | 1 | 0.0071 | 0.0132 | 0.0231 | 0.0336 | 0.0497 | 0.0659 | 30% |
| Sn–Pb | 3.117 | 1 | 0.0024 | 0.0043 | 0.0079 | 0.0116 | 0.0173 | 0.0230 | 76% |
| Sn–Pb | 3.126 | 1 | 0.0024 | 0.0044 | 0.0080 | 0.0118 | 0.0176 | 0.0233 | 77% |
| Sn–Pb | 3.133 | 1 | 0.0024 | 0.0045 | 0.0083 | 0.0122 | 0.0182 | 0.0242 | 74% |
| Sn–Pb | 3.152 | 1 | 0.0028 | 0.0057 | 0.0106 | 0.0157 | 0.0234 | 0.0312 | 73% |
| Sn–Pb | 3.154 | 1 | 0.0028 | 0.0061 | 0.0113 | 0.0168 | 0.0250 | 0.0333 | 72% |
| Sn–Pb | 3.167 | 1 | 0.0027 | 0.0054 | 0.0101 | 0.0149 | 0.0222 | 0.0295 | 69% |
| Sn–Pb | 3.181 | 1 | 0.0029 | 0.0061 | 0.0114 | 0.0169 | 0.0251 | 0.0335 | 68% |
| Sn–Pb | 3.184 | 1 | 0.0029 | 0.0061 | 0.0115 | 0.0170 | 0.0254 | 0.0338 | 73% |
| Sn–Pb | 3.205 | 1 | 0.0031 | 0.0072 | 0.0137 | 0.0203 | 0.0303 | 0.0404 | 63% |
| Sn–Pb | 3.210 | 1 | 0.0031 | 0.0070 | 0.0131 | 0.0195 | 0.0291 | 0.0387 | 65% |
| Sn–Pb | 3.215 | 1 | 0.0028 | 0.0060 | 0.0113 | 0.0168 | 0.0250 | 0.0333 | 69% |
| Sn–Pb | 3.247 | 1 | 0.0035 | 0.0087 | 0.0167 | 0.0248 | 0.0370 | 0.0492 | 66% |
| Sn–Pb | 3.256 | 1 | 0.0034 | 0.0081 | 0.0153 | 0.0228 | 0.0340 | 0.0453 | 66% |
| Sn–Pb | 3.289 | 1 | 0.0034 | 0.0081 | 0.0155 | 0.0230 | 0.0343 | 0.0457 | 63% |
| Sn–Pb | 3.310 | 1 | 0.0036 | 0.0093 | 0.0178 | 0.0264 | 0.0395 | 0.0526 | 56% |
| Sn–Pb | 3.326 | 1 | 0.0035 | 0.0090 | 0.0172 | 0.0255 | 0.0381 | 0.0507 | 48% |
| Sn–Pb | 3.365 | 1 | 0.0042 | 0.0119 | 0.0229 | 0.0342 | 0.0511 | 0.0681 | 45% |
| Sn–Pb | 3.370 | 1 | 0.0044 | 0.0126 | 0.0244 | 0.0365 | 0.0545 | 0.0726 | 50% |
| Sn–Pb | 3.387 | 1 | 0.0042 | 0.0116 | 0.0224 | 0.0334 | 0.0500 | 0.0666 | 48% |
| Sn–Pb | 3.397 | 1 | 0.0046 | 0.0134 | 0.0260 | 0.0387 | 0.0579 | 0.0772 | 49% |
| Sn–Pb | 3.585 | 1 | 0.0034 | 0.0089 | 0.0170 | 0.0253 | 0.0379 | 0.0504 | 40% |
| Sn–Pb | 3.642 | 1 | 0.0034 | 0.0087 | 0.0167 | 0.0248 | 0.0370 | 0.0493 | 40% |
| Sn–Pb | 3.718 | 1 | 0.0035 | 0.0093 | 0.0179 | 0.0266 | 0.0397 | 0.0529 | 41% |
| Sn–Pb | 3.766 | 1 | 0.0033 | 0.0084 | 0.0160 | 0.0237 | 0.0354 | 0.0472 | 47% |
| Sn–Pb | 3.908 | 1 | 0.0044 | 0.0135 | 0.0262 | 0.0390 | 0.0584 | 0.0778 | 19% |
| Sn–Pb | 3.953 | 1 | 0.0037 | 0.0107 | 0.0206 | 0.0307 | 0.0459 | 0.0611 | 21% |
| Sn–Pb | 3.960 | 1 | 0.0041 | 0.0123 | 0.0238 | 0.0354 | 0.0530 | 0.0706 | 20% |
| Sn–Pb | 4.028 | 1 | 0.0051 | 0.0158 | 0.0308 | 0.0460 | 0.0689 | 0.0918 | 15% |
| Sn–Pb | 4.046 | 1 | 0.0061 | 0.0208 | 0.0408 | 0.0609 | 0.0912 | 0.1216 | 14% |
| Sn–Pb | 4.054 | 1 | 0.0046 | 0.0144 | 0.0280 | 0.0417 | 0.0625 | 0.0832 | 18% |
| Sn–Pb | 4.078 | 1 | 0.0039 | 0.0118 | 0.0229 | 0.0341 | 0.0510 | 0.0680 | 18% |
| Sn–Pb | 4.124 | 1 | 0.0067 | 0.0232 | 0.0456 | 0.0681 | 0.1020 | 0.1360 | 8% |
| Sn–Pb | 4.172 | 1 | 0.0046 | 0.0146 | 0.0285 | 0.0426 | 0.0637 | 0.0849 | 15% |
| Sn–Pb | 4.192 | 1 | 0.0066 | 0.0229 | 0.0450 | 0.0673 | 0.1007 | 0.1342 | 4% |

Where a shell is narrow, a measurement sees its thermal σ² and the static variance of its lengths added together. By kind, and split at any gap of over 0.2 Å, these are:

| Pair | Contacts in the primitive cell | Mean length (Å) | Static variance (Å²) | Thermal σ² at 20 K (Å²) | At 300 K | Range of lengths (Å) | Range of σ² at 300 K |
| --- | --- | --- | --- | --- | --- | --- | --- |
| C–O | 12 | 1.285 | 0.0003 | 0.0018 | 0.0019 | 1.247 to 1.317 | 0.0017 to 0.0021 |
| Sn–O | 25 | 2.187 | 0.0147 | 0.0034 | 0.0076 | 1.996 to 2.462 | 0.0029 to 0.0292 |
| Pb–O | 1 | 2.644 | 0.0000 | 0.0071 | 0.0336 | 2.644 to 2.644 | 0.0336 to 0.0336 |
| Sn–Pb | 34 | 3.530 | 0.1399 | 0.0038 | 0.0296 | 3.117 to 4.192 | 0.0116 to 0.0681 |

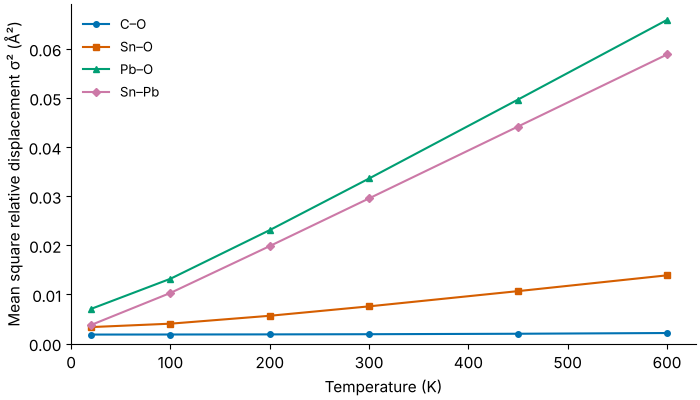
The mean σ² of each kind of near contact in S52. A stiff bond has a small value that rises slowly.

### Pair distribution

Every pair within 13.5 Å adds a Gaussian of variance σ² at its distance. With ρᵢⱼ(r) the pairs of two elements per Å and per atom, each counted from both of its atoms, ρ the atoms per Å³ and w an element's weight, G(r) = Σ wᵢ·wⱼ·ρᵢⱼ(r)/(⟨w⟩²·r) − 4πr·ρ. Here ρ = 1/20.846. For X-rays w is taken as the atomic number, and for neutrons it is the natural element's scattering length in pymatgen's table. At 300 K, in 1/Å²:

| r (Å) | X-rays | neutrons |
| --- | --- | --- |
| 1.20 | −0.69 | 0.01 |
| 1.30 | −0.64 | 2.36 |
| 1.40 | −0.84 | −0.68 |
| 1.50 | −0.90 | −0.90 |
| 1.60 | −0.96 | −0.96 |
| 1.70 | −1.02 | −1.02 |
| 1.80 | −1.08 | −1.08 |
| 1.90 | −1.11 | −1.07 |
| 2.00 | −0.90 | −0.45 |
| 2.10 | −0.70 | 0.24 |
| 2.20 | −0.75 | 1.22 |
| 2.30 | −1.07 | −0.13 |
| 2.40 | −1.29 | −1.01 |
| 2.50 | −1.37 | −1.07 |
| 2.60 | −1.40 | −0.90 |
| 2.70 | −1.37 | −0.52 |
| 2.80 | −1.13 | −0.07 |
| 2.90 | −0.25 | 0.38 |
| 3.00 | 1.34 | 0.85 |
| 3.10 | 2.64 | 1.31 |
| 3.20 | 2.95 | 1.56 |
| 3.30 | 2.47 | 1.36 |
| 3.40 | 1.68 | 0.84 |
| 3.50 | 1.28 | 0.45 |
| 3.60 | 1.09 | 0.20 |
| 3.70 | 0.75 | 0.00 |
| 3.80 | 0.51 | −0.04 |
| 3.90 | 0.39 | 0.07 |
| 4.00 | 0.31 | 0.23 |
| 4.10 | 0.21 | 0.24 |
| 4.20 | −0.11 | 0.02 |
| 4.30 | −0.52 | −0.17 |
| 4.40 | −0.83 | −0.23 |
| 4.50 | −0.93 | −0.21 |
| 4.60 | −0.87 | −0.15 |
| 4.70 | −0.75 | −0.15 |
| 4.80 | −0.66 | −0.22 |
| 4.90 | −0.57 | −0.19 |
| 5.00 | −0.46 | −0.08 |
| 5.10 | −0.36 | −0.08 |
| 5.20 | −0.28 | −0.21 |
| 5.30 | −0.26 | −0.35 |
| 5.40 | −0.25 | −0.35 |
| 5.50 | −0.14 | −0.21 |
| 5.60 | 0.12 | 0.02 |
| 5.70 | 0.40 | 0.22 |
| 5.80 | 0.56 | 0.30 |
| 5.90 | 0.59 | 0.28 |
| 6.00 | 0.53 | 0.22 |
| 6.10 | 0.40 | 0.16 |
| 6.20 | 0.24 | 0.10 |
| 6.30 | 0.11 | 0.00 |
| 6.40 | 0.09 | −0.10 |
| 6.50 | 0.17 | −0.12 |
| 6.60 | 0.26 | −0.08 |
| 6.70 | 0.31 | −0.02 |
| 6.80 | 0.29 | 0.01 |
| 6.90 | 0.31 | 0.02 |
| 7.00 | 0.37 | 0.06 |
| 7.10 | 0.39 | 0.15 |
| 7.20 | 0.36 | 0.27 |
| 7.30 | 0.29 | 0.37 |
| 7.40 | 0.15 | 0.36 |
| 7.50 | −0.11 | 0.22 |
| 7.60 | −0.43 | 0.02 |
| 7.70 | −0.66 | −0.13 |
| 7.80 | −0.71 | −0.22 |
| 7.90 | −0.63 | −0.27 |
| 8.00 | −0.55 | −0.31 |

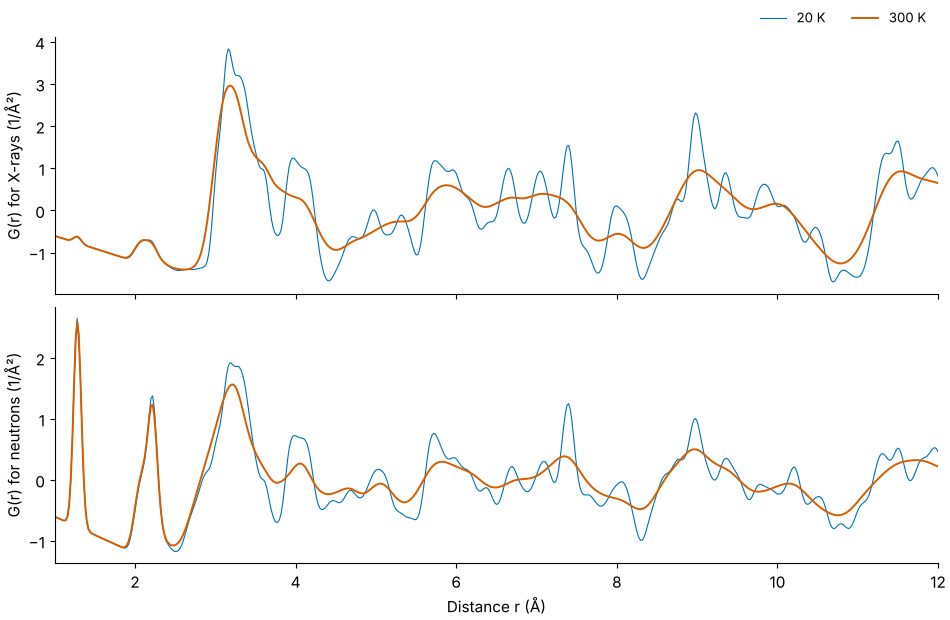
The reduced pair distribution function of S52 at 20 and 300 K, weighted for X-rays and for neutrons. The peaks' widths come from harmonic vibration alone, with no instrument's blur.

### Kinetic energies and isotopes

An atom's kinetic energy K is half of its share of every mode's energy, and its mean force constant is its mass times its mean square angular frequency. K exceeds the classical 3kT/2 by an amount that, when hot, goes as the force constant over the mass, so among one element's sites the stiffest draws the heavy isotopes most. Modes too soft to count elsewhere are given their classical energy here. For a nominal isotope one unit heavier than the element's mean mass m, whether or not it has one, ln β = (K/kT − 3/2)/(m + 1), to first order in the mass. For the first site below at 300 K that is (98.658/25.852 − 1.5)/(12.01 + 1) = 178.02×10⁻³. Between two phases at equilibrium the difference of their 1000 ln β is the vibrational part of the fractionation, per thousand. In the heaviest elements the nucleus's size matters more.

| Element | Atoms | Nearest neighbour (Å) | K at 20 K (meV) | K at 300 K | K at 600 K | Force constant (N/m) | 1000 ln β at 300 K | At 600 K |
| --- | --- | --- | --- | --- | --- | --- | --- | --- |
| C | 1 | 1.247 | 92.441 | 98.658 | 117.154 | 878 | 178.02 | 58.86 |
| C | 1 | 1.278 | 91.921 | 97.895 | 116.364 | 854 | 175.75 | 57.69 |
| C | 1 | 1.265 | 93.076 | 99.165 | 117.488 | 885 | 179.53 | 59.36 |
| C | 1 | 1.267 | 93.215 | 99.146 | 117.434 | 883 | 179.47 | 59.28 |
| O | 1 | 1.298 | 46.493 | 60.937 | 90.870 | 369 | 50.42 | 15.15 |
| O | 1 | 1.294 | 45.962 | 61.172 | 91.059 | 375 | 50.96 | 15.36 |
| O | 1 | 1.282 | 44.013 | 60.030 | 90.513 | 363 | 48.36 | 14.74 |
| O | 1 | 1.289 | 45.286 | 60.980 | 91.078 | 378 | 50.52 | 15.39 |
| O | 1 | 1.278 | 44.643 | 60.212 | 90.621 | 366 | 48.77 | 14.86 |
| O | 1 | 1.317 | 48.277 | 61.250 | 90.850 | 365 | 51.14 | 15.13 |
| O | 1 | 1.996 | 33.403 | 50.669 | 84.074 | 171 | 27.06 | 7.42 |
| O | 1 | 2.059 | 36.849 | 51.209 | 84.205 | 173 | 28.29 | 7.57 |
| O | 1 | 1.301 | 45.379 | 60.615 | 90.733 | 366 | 49.69 | 14.99 |
| O | 1 | 1.298 | 46.166 | 61.013 | 90.958 | 372 | 50.60 | 15.25 |
| O | 1 | 1.280 | 46.507 | 61.586 | 91.493 | 391 | 51.90 | 15.86 |
| O | 1 | 1.247 | 42.567 | 61.090 | 91.725 | 409 | 50.77 | 16.12 |
| O | 1 | 1.267 | 44.783 | 60.923 | 91.238 | 387 | 50.39 | 15.57 |
| O | 1 | 1.265 | 44.830 | 60.959 | 91.298 | 390 | 50.47 | 15.64 |
| O | 1 | 2.052 | 38.656 | 52.267 | 84.785 | 188 | 30.69 | 8.22 |
| O | 1 | 2.059 | 37.253 | 51.431 | 84.329 | 176 | 28.79 | 7.71 |
| Sn | 1 | 2.091 | 11.485 | 40.408 | 78.395 | 160 | 0.53 | 0.14 |
| Sn | 1 | 2.059 | 12.063 | 40.569 | 78.480 | 176 | 0.58 | 0.15 |
| Sn | 1 | 1.996 | 11.561 | 40.557 | 78.483 | 178 | 0.57 | 0.15 |
| Sn | 1 | 1.999 | 11.290 | 40.486 | 78.445 | 170 | 0.55 | 0.14 |
| Sn | 1 | 2.982 | 8.018 | 39.427 | 77.882 | 61 | 0.21 | 0.05 |
| Sn | 1 | 3.057 | 7.424 | 39.296 | 77.816 | 49 | 0.17 | 0.04 |
| Sn | 1 | 3.021 | 7.270 | 39.292 | 77.814 | 49 | 0.17 | 0.04 |
| Sn | 1 | 3.099 | 7.627 | 39.324 | 77.830 | 52 | 0.18 | 0.04 |
| Sn | 1 | 3.021 | 6.781 | 39.234 | 77.785 | 43 | 0.15 | 0.04 |
| Sn | 1 | 3.004 | 7.386 | 39.316 | 77.826 | 51 | 0.17 | 0.04 |
| Sn | 1 | 3.027 | 7.160 | 39.286 | 77.811 | 48 | 0.16 | 0.04 |
| Sn | 1 | 2.059 | 10.136 | 40.049 | 78.213 | 126 | 0.41 | 0.11 |
| Sn | 1 | 2.140 | 10.488 | 40.129 | 78.248 | 132 | 0.44 | 0.11 |
| Sn | 1 | 2.098 | 11.740 | 40.478 | 78.435 | 168 | 0.55 | 0.14 |
| Sn | 1 | 2.052 | 11.649 | 40.551 | 78.475 | 176 | 0.57 | 0.15 |
| Sn | 1 | 3.027 | 7.592 | 39.329 | 77.832 | 52 | 0.18 | 0.04 |
| Sn | 1 | 2.982 | 7.619 | 39.339 | 77.837 | 53 | 0.18 | 0.05 |
| Sn | 1 | 3.007 | 7.676 | 39.337 | 77.837 | 53 | 0.18 | 0.05 |
| Sn | 1 | 2.999 | 7.600 | 39.325 | 77.831 | 52 | 0.18 | 0.04 |
| Sn | 1 | 3.004 | 7.710 | 39.346 | 77.841 | 54 | 0.18 | 0.05 |
| Pb | 1 | 3.126 | 5.052 | 39.011 | 77.673 | 38 | 0.04 | 0.01 |
| Pb | 1 | 3.119 | 5.280 | 39.035 | 77.685 | 42 | 0.05 | 0.01 |
| Pb | 1 | 3.117 | 5.143 | 39.021 | 77.678 | 40 | 0.05 | 0.01 |
| Pb | 1 | 2.644 | 5.171 | 39.025 | 77.680 | 41 | 0.05 | 0.01 |

## Limits

As a test, six supercells were drawn from the harmonic phonons' own distribution of displacements, with zero-point motion. This is the rms force that the harmonic constants miss in them, as a share of the whole, at the first of 100, 300 and 600 K where it passes 40%. The test's supercell is smaller than the phonons', and has harmonic constants of its own. A large share need not shift an element's mean frequency much.

| T (K) | All atoms of S52 | C | O | Sn | Pb |
| --- | --- | --- | --- | --- | --- |
| 300 | 32% | 25% | 35% | 39% | 42% |
| 600 | 51% | 33% | 56% | 57% | 59% |

The motion is harmonic, so the peaks are symmetric. These values have no error bar of their own. In S52 51% of the rms force at 600 K isn't harmonic, so its values at that temperature and above are rough. For Pb in S52 42% of the rms force isn't harmonic at 300 K, so that element's motion is rough from there. No separate long-range electric term is added to the phonons, so the splitting of longitudinal from transverse optical modes is missing at Γ and rough near it. The Sn–O shell has no clear end, as the next distance after 2.462 Å is 2.572 Å.
